# The statistical mechanics of Sn4B6Pb5O18

The nominal charges in Sn4B6Pb5O18 are Sn +2, B +3, Pb +2 and O -2. This works out the orderings within each of its polymorphs, which polymorph is lowest at each temperature, and whether it would split into other compounds. These energies come from a learned interatomic potential, not from DFT, and are for static structures at zero pressure. Heights are in meV per atom above the lowest state that the search found. A structure is given by its space group, its conventional cell in Å and degrees, and one atom of each site, with its Wyckoff position and fractional coordinates. Wave vectors and meshes refer to the primitive cell that was calculated, which isn't always the one printed. An atom's neighbours are those within 1.2 times the distance of its nearest, with each distance scaled by the two atoms' covalent radii, and any within the sum of those radii.

## Exchanges

The energy in eV to exchange two atoms and relax, from the cheapest to the dearest exchange tried:
In S1, in a cell of 33 atoms: B with Sn, 0.55 to 1.76; B with Pb, 1.29 to 2.54; Sn with Pb, 0.00 to 0.77.
In S7, in a cell of 33 atoms: B with Sn, 1.52 to 3.01; B with Pb, 1.10 to 3.17; Sn with Pb, 0.00 to 0.90.
In S98, in a cell of 33 atoms: B with Sn, -0.03 to 2.83; B with Pb, 1.41 to 3.66; Sn with Pb, 0.02 to 0.74.
In S99, in a cell of 33 atoms: B with Sn, 0.00 to 2.86; B with Pb, 1.77 to 3.64; Sn with Pb, -0.04 to 0.91.
In S104, in a cell of 33 atoms: B with Sn, 1.49 to 2.95; B with Pb, 0.05 to 3.96; Sn with Pb, -0.06 to 0.86.
In S107, in a cell of 33 atoms: B with Sn, -0.24 to 3.37; B with Pb, 0.06 to 3.74; Sn with Pb, -0.02 to 0.82.
In S109, in a cell of 33 atoms: B with Sn, -0.03 to 2.76; B with Pb, 0.17 to 4.76; Sn with Pb, 0.02 to 0.81.
In S113, in a cell of 33 atoms: B with Sn, 1.39 to 2.75; B with Pb, 0.00 to 3.07; Sn with Pb, 0.00 to 0.75.
In S116, in a cell of 33 atoms: B with Sn, 0.08 to 2.47; B with Pb, 1.15 to 3.42; Sn with Pb, -0.04 to 0.70.
In S117, in a cell of 33 atoms: B with Sn, 0.63 to 3.52; B with Pb, 0.04 to 3.42; Sn with Pb, -0.04 to 0.81.
In S118, in a cell of 33 atoms: B with Sn, 0.72 to 2.93; B with Pb, 1.60 to 4.04; Sn with Pb, -0.14 to 0.45.

## Framework F1

Framework F1 was taken from state S1. In its cell of 33 atoms, Sn and Pb share sites, which gives 126 arrangements. With the shared sites taken as alike it has space group P3, and 3 symmetry operations map the cell on itself. Symmetry leaves 46 distinct ones, and all were relaxed.

At 300 K, kT = 0.02585 eV. For F1, the 10 largest terms g exp(−ΔE/kT), with ΔE in eV for the cell of 33 atoms above its lowest ordering, and g the number of arrangements that an ordering stands for:
3 × exp(−0.0005/0.02585) = 2.939
1 × exp(−0.0000/0.02585) = 1
1 × exp(−0.0003/0.02585) = 0.9898
1 × exp(−0.0006/0.02585) = 0.9773
3 × exp(−0.0497/0.02585) = 0.4382
3 × exp(−0.0498/0.02585) = 0.4365
3 × exp(−0.0501/0.02585) = 0.4326
3 × exp(−0.7711/0.02585) = 3.339e-13
3 × exp(−0.7718/0.02585) = 3.25e-13
3 × exp(−0.7963/0.02585) = 1.261e-13
The other 36 orderings add 1.019e-12.
Z = 7.214, so F = −kT ln Z = -0.0511 eV for the cell, or -1.55 meV/atom. The mean ΔE is 0.0094 eV, so S = ln Z + ⟨ΔE⟩/kT = 1.976 + 0.362 = 2.338 k for the cell, against ln 126 = 4.836 k for a random arrangement.

The lowest ordering of F1:
P3; a 8.696, b 8.696, c 8.273, α 90.0, β 90.0, γ 120.0
Sn 1a 0.000 0.000 0.780
Sn 3d 0.990 0.662 0.095
B 3d 0.328 0.325 0.628
B 1c 0.667 0.333 0.245
B 1a 0.000 0.000 0.241
B 1b 0.333 0.667 0.208
Pb 3d 0.007 0.336 0.435
Pb 1b 0.333 0.667 0.774
Pb 1c 0.667 0.333 0.773
O 3d 0.100 0.593 0.619
O 3d 0.848 0.443 0.246
O 3d 0.940 0.820 0.246
O 3d 0.078 0.854 0.639
O 3d 0.430 0.245 0.618
O 3d 0.259 0.485 0.211
Sn has 3 O at 2.05–2.08 Å; B has 3 O at 1.37–1.38 Å; Pb has 3 or 6 O at 2.21–2.66 Å.
Volume 16.42 Å³/atom. Energy 0.0 meV/atom.

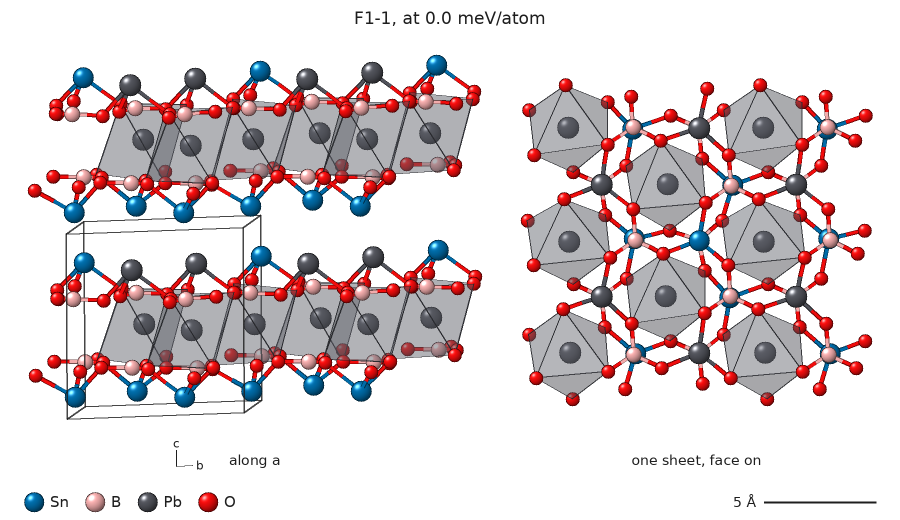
F1-1, at 0.0 meV/atom, seen along a (left) and as one sheet, face on (right), with its conventional cell outlined. Polyhedra are drawn round Pb where four to nine neighbours enclose it.

The special quasirandom structure of F1, relaxed:
P1; a 8.432, b 8.433, c 8.555, α 89.9, β 89.8, γ 60.5
Sn 0.652 0.029 0.573
Sn 0.014 0.960 0.238
Sn 0.345 0.005 0.932
Sn 0.997 0.318 0.568
B 0.675 0.317 0.292
B 0.658 0.691 0.749
B 0.335 0.999 0.404
B 0.319 0.330 0.754
B 0.007 0.659 0.413
B 0.004 0.006 0.792
Pb 0.299 0.349 0.215
Pb 0.998 0.673 0.872
Pb 0.670 0.355 0.913
Pb 0.360 0.655 0.565
Pb 0.682 0.678 0.252
O 0.906 0.846 0.403
O 0.747 0.789 0.718
O 0.137 0.432 0.711
O 0.192 0.572 0.398
O 0.590 0.220 0.249
O 0.401 0.143 0.758
O 0.577 0.501 0.325
O 0.407 0.423 0.793
O 0.816 0.090 0.794
O 0.862 0.230 0.298
O 0.225 0.923 0.390
O 0.098 0.827 0.741
O 0.269 0.183 0.399
O 0.090 0.097 0.845
O 0.483 0.771 0.805
O 0.518 0.881 0.438
O 0.916 0.560 0.421
O 0.750 0.506 0.731
Sn has 3 to 5 O at 2.04–2.55 Å; B has 3 O at 1.36–1.39 Å; Pb has 3 or 6 O at 2.16–2.69 Å.
Volume 16.05 Å³/atom. Energy +46.1 meV/atom.

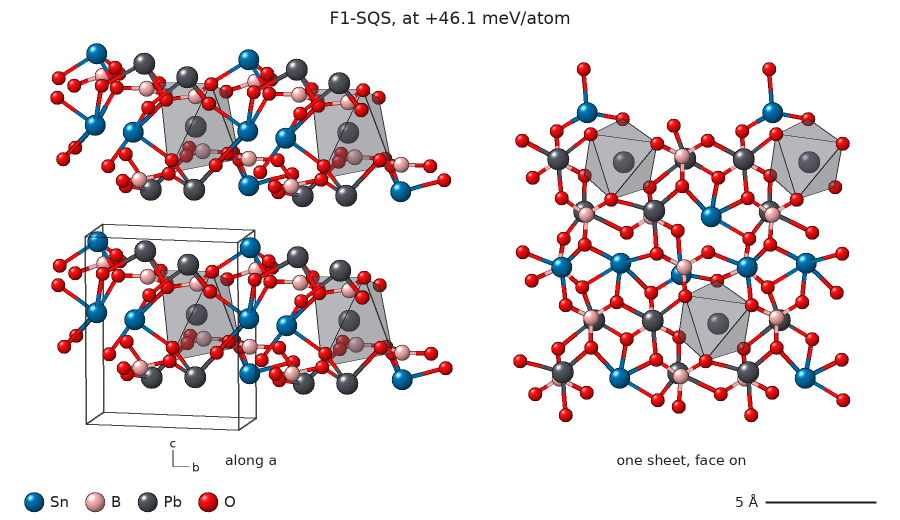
F1-SQS, at +46.1 meV/atom, seen along a (left) and as one sheet, face on (right), with its conventional cell outlined. Polyhedra are drawn round Pb where four to nine neighbours enclose it.

## Framework F2

Framework F2 was taken from state S7. In its cell of 33 atoms, Sn and Pb share sites, which gives 126 arrangements. With the shared sites taken as alike it has space group P1, and 1 symmetry operations map the cell on itself. Symmetry leaves 126 distinct ones, and all were relaxed.

At 300 K, kT = 0.02585 eV. For F2, the 10 largest terms g exp(−ΔE/kT), with ΔE in eV for the cell of 33 atoms above its lowest ordering, and g the number of arrangements that an ordering stands for:
1 × exp(−0.0000/0.02585) = 1
1 × exp(−0.0012/0.02585) = 0.9539
1 × exp(−0.0017/0.02585) = 0.9346
1 × exp(−0.0121/0.02585) = 0.6252
1 × exp(−0.0123/0.02585) = 0.6204
1 × exp(−0.0159/0.02585) = 0.5405
1 × exp(−0.0164/0.02585) = 0.5309
1 × exp(−0.0169/0.02585) = 0.5209
1 × exp(−0.0178/0.02585) = 0.5026
1 × exp(−0.0431/0.02585) = 0.1886
The other 116 orderings add 0.7801.
Z = 7.197, so F = −kT ln Z = -0.0510 eV for the cell, or -1.55 meV/atom. The mean ΔE is 0.0137 eV, so S = ln Z + ⟨ΔE⟩/kT = 1.974 + 0.528 = 2.502 k for the cell, against ln 126 = 4.836 k for a random arrangement.

The lowest ordering of F2:
P1; a 5.016, b 8.572, c 13.215, α 77.4, β 79.4, γ 73.6
Sn 0.619 0.650 0.283
Sn 0.896 0.680 0.609
Sn 0.824 0.355 0.087
Sn 0.245 0.662 0.946
B 0.702 0.191 0.545
B 0.388 0.811 0.478
B 0.013 0.210 0.878
B 0.761 0.813 0.810
B 0.326 0.210 0.210
B 0.098 0.783 0.150
Pb 0.487 0.369 0.753
Pb 0.550 0.010 0.015
Pb 0.892 0.006 0.337
Pb 0.201 0.346 0.430
Pb 0.217 0.014 0.689
O 0.501 0.235 0.626
O 0.541 0.825 0.380
O 0.904 0.220 0.787
O 0.300 0.183 0.872
O 0.815 0.792 0.163
O 0.230 0.752 0.236
O 0.838 0.225 0.970
O 0.868 0.846 0.706
O 0.606 0.206 0.194
O 0.200 0.196 0.129
O 0.108 0.812 0.487
O 0.503 0.799 0.567
O 0.172 0.217 0.307
O 0.235 0.813 0.049
O 0.983 0.175 0.546
O 0.611 0.169 0.458
O 0.515 0.767 0.834
O 0.901 0.835 0.884
Sn has 3 O at 2.05–2.09 Å; B has 3 O at 1.36–1.39 Å; Pb has 3 or 6 O at 2.19–2.81 Å.
Volume 15.98 Å³/atom. Energy +1.1 meV/atom.

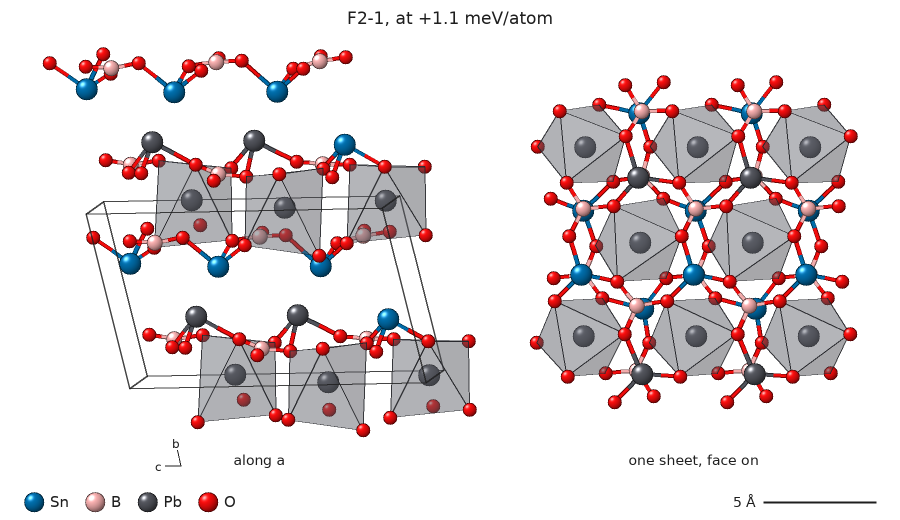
F2-1, at +1.1 meV/atom, seen along a (left) and as one sheet, face on (right), with its conventional cell outlined. Polyhedra are drawn round Pb where four to nine neighbours enclose it.

The special quasirandom structure of F2, relaxed:
P1; a 4.995, b 8.554, c 13.060, α 77.8, β 79.4, γ 74.8
Sn 0.546 0.361 0.723
Sn 0.557 0.996 0.975
Sn 0.233 0.619 0.921
Sn 0.938 0.650 0.586
B 0.409 0.804 0.450
B 0.706 0.202 0.523
B 0.119 0.798 0.115
B 0.353 0.176 0.188
B 0.738 0.767 0.790
B 0.072 0.206 0.856
Pb 0.612 0.677 0.238
Pb 0.220 0.354 0.398
Pb 0.226 0.993 0.663
Pb 0.828 0.313 0.066
Pb 0.879 0.000 0.334
O 0.369 0.852 0.344
O 0.783 0.210 0.617
O 0.959 0.798 0.213
O 0.382 0.832 0.105
O 0.801 0.270 0.840
O 0.296 0.189 0.776
O 0.023 0.758 0.036
O 0.446 0.228 0.264
O 0.008 0.757 0.802
O 0.532 0.754 0.874
O 0.454 0.165 0.519
O 0.876 0.230 0.429
O 0.678 0.800 0.686
O 0.125 0.151 0.960
O 0.676 0.737 0.471
O 0.176 0.831 0.526
O 0.080 0.169 0.193
O 0.547 0.139 0.101
Sn has 3 O at 2.05–2.23 Å; B has 3 O at 1.36–1.39 Å; Pb has 3 to 6 O at 2.18–2.73 Å.
Volume 15.80 Å³/atom. Energy +21.6 meV/atom.

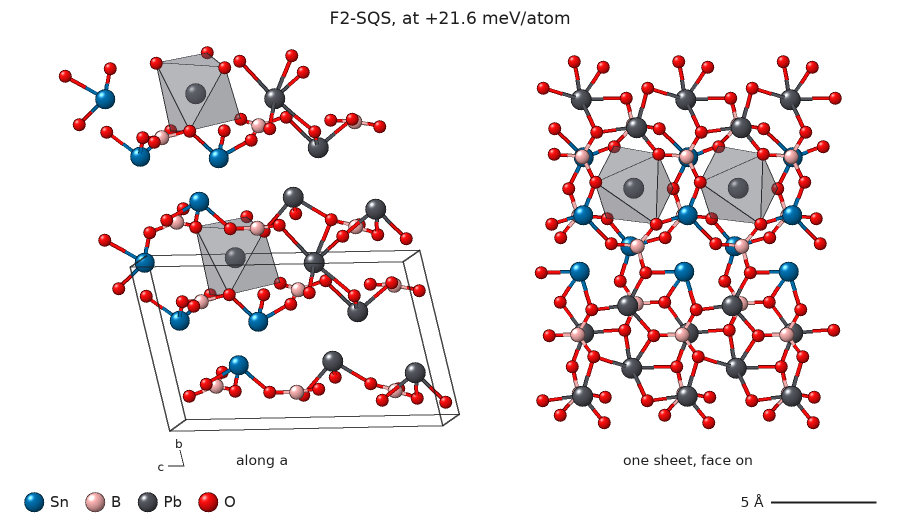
F2-SQS, at +21.6 meV/atom, seen along a (left) and as one sheet, face on (right), with its conventional cell outlined. Polyhedra are drawn round Pb where four to nine neighbours enclose it.

## Framework F3

Framework F3 was taken from state S118. In its cell of 33 atoms, Sn and Pb share sites, which gives 126 arrangements. With the shared sites taken as alike it has space group C2, and 2 symmetry operations map the cell on itself. Symmetry leaves 66 distinct ones, and all were relaxed.

At 300 K, kT = 0.02585 eV. For F3, the 10 largest terms g exp(−ΔE/kT), with ΔE in eV for the cell of 33 atoms above its lowest ordering, and g the number of arrangements that an ordering stands for:
1 × exp(−0.0000/0.02585) = 1
2 × exp(−0.1278/0.02585) = 0.01427
2 × exp(−0.1387/0.02585) = 0.009342
2 × exp(−0.1449/0.02585) = 0.007368
2 × exp(−0.1592/0.02585) = 0.004239
2 × exp(−0.1976/0.02585) = 0.0009569
2 × exp(−0.2009/0.02585) = 0.0008433
1 × exp(−0.2261/0.02585) = 0.0001592
1 × exp(−0.2525/0.02585) = 5.742e-05
2 × exp(−0.3055/0.02585) = 1.476e-05
The other 56 orderings add 4.255e-05.
Z = 1.037, so F = −kT ln Z = -0.0009 eV for the cell, or -0.03 meV/atom. The mean ΔE is 0.0051 eV, so S = ln Z + ⟨ΔE⟩/kT = 0.037 + 0.197 = 0.234 k for the cell, against ln 126 = 4.836 k for a random arrangement.

At 900 K, kT = 0.07756 eV. For F3, the 10 largest terms g exp(−ΔE/kT), with ΔE in eV for the cell of 33 atoms above its lowest ordering, and g the number of arrangements that an ordering stands for:
1 × exp(−0.0000/0.07756) = 1
2 × exp(−0.1278/0.07756) = 0.385
2 × exp(−0.1387/0.07756) = 0.3343
2 × exp(−0.1449/0.07756) = 0.3089
2 × exp(−0.1592/0.07756) = 0.2569
2 × exp(−0.1976/0.07756) = 0.1564
2 × exp(−0.2009/0.07756) = 0.15
1 × exp(−0.2261/0.07756) = 0.0542
2 × exp(−0.3055/0.07756) = 0.03894
1 × exp(−0.2525/0.07756) = 0.03858
The other 56 orderings add 0.2943.
Z = 3.018, so F = −kT ln Z = -0.0857 eV for the cell, or -2.60 meV/atom. The mean ΔE is 0.1279 eV, so S = ln Z + ⟨ΔE⟩/kT = 1.104 + 1.650 = 2.754 k for the cell, against ln 126 = 4.836 k for a random arrangement.

For F3 against temperature: the mean energy and the free energy of the arrangements (meV/atom above the lowest state, without vibrations), their entropy and heat capacity (k per atom), the lowest ordering's share, and the Warren–Cowley parameters of nearest shared sites (Sn-Pb), which are negative where unlike neighbours are commoner than by chance. Where the atoms' sizes differ much, that shell can miss the longer bonds, and since the parameters are normalised by the overall composition they can then pass their usual bounds. An ordering's symmetry copies count as arrangements here. A random arrangement's entropy is 0.147 k per atom.
100 K: E +6.2, F +6.2, S 0.000, C 0.000, lowest 100%, α -0.80
200 K: E +6.2, F +6.2, S 0.001, C 0.005, lowest 100%, α -0.80
300 K: E +6.4, F +6.2, S 0.007, C 0.032, lowest 96%, α -0.78
450 K: E +7.1, F +6.0, S 0.029, C 0.076, lowest 80%, α -0.71
600 K: E +8.2, F +5.4, S 0.053, C 0.083, lowest 60%, α -0.60
750 K: E +9.2, F +4.6, S 0.071, C 0.075, lowest 44%, α -0.51
900 K: E +10.1, F +3.6, S 0.083, C 0.067, lowest 33%, α -0.45
1050 K: E +10.9, F +2.5, S 0.093, C 0.060, lowest 26%, α -0.40
1200 K: E +11.7, F +1.2, S 0.101, C 0.054, lowest 20%, α -0.36
1500 K: E +12.9, F -1.5, S 0.112, C 0.045, lowest 14%, α -0.31
1800 K: E +14.0, F -4.5, S 0.119, C 0.038, lowest 10%, α -0.27

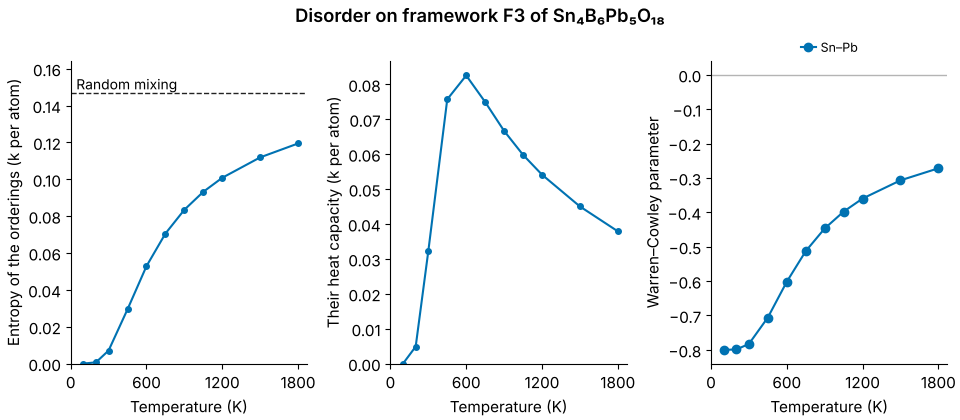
The orderings of framework F3 in equilibrium, without vibrations. Their entropy is 0.007 k per atom at 300 K and 0.083 at 900 K, against 0.147 for random mixing. A negative Warren–Cowley parameter means that unlike neighbours are commoner than by chance.

The lowest ordering of F3:
P1; a 4.673, b 9.550, c 12.265, α 102.5, β 100.9, γ 90.1
Sn 0.725 0.806 0.560
Sn 0.973 0.651 0.955
Sn 0.025 0.352 0.056
Sn 0.174 0.196 0.452
B 0.716 0.382 0.549
B 0.169 0.620 0.462
B 0.852 0.876 0.810
B 0.401 0.289 0.889
B 0.516 0.713 0.122
B 0.049 0.126 0.201
Pb 0.102 0.824 0.288
Pb 0.821 0.178 0.723
Pb 0.611 0.001 0.006
Pb 0.629 0.462 0.304
Pb 0.334 0.539 0.707
O 0.890 0.433 0.652
O 0.240 0.569 0.359
O 0.904 0.776 0.719
O 0.698 0.997 0.806
O 0.682 0.700 0.223
O 0.898 0.005 0.205
O 0.946 0.853 0.920
O 0.467 0.303 0.788
O 0.220 0.737 0.118
O 0.604 0.707 0.022
O 0.353 0.689 0.561
O 0.873 0.616 0.468
O 0.195 0.226 0.292
O 0.032 0.149 0.091
O 0.414 0.386 0.543
O 0.801 0.313 0.451
O 0.589 0.294 0.990
O 0.109 0.266 0.893
Sn has 3 O at 2.06–2.11 Å; B has 3 O at 1.35–1.40 Å; Pb has 3 or 4 O at 2.21–2.55 Å.
Volume 15.88 Å³/atom. Energy +6.2 meV/atom.

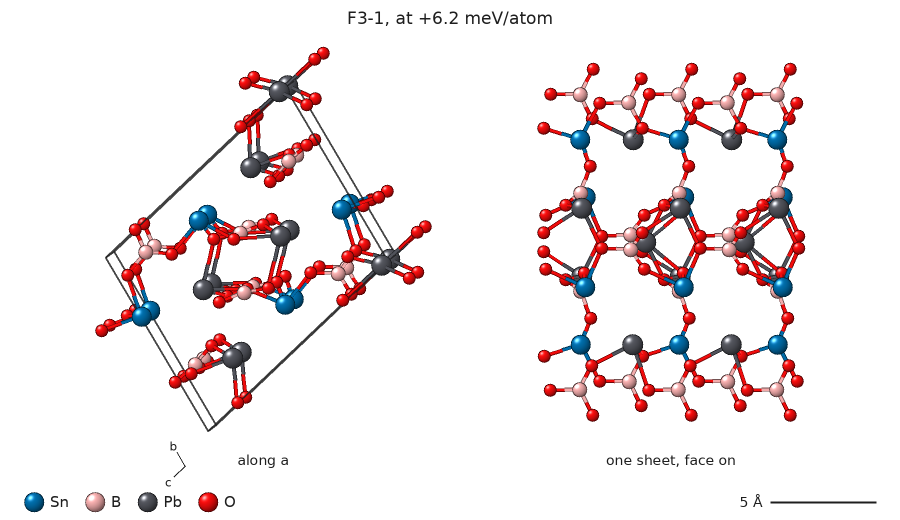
F3-1, at +6.2 meV/atom, seen along a (left) and as one sheet, face on (right), with its conventional cell outlined.

The special quasirandom structure of F3, relaxed:
P1; a 4.690, b 9.336, c 12.569, α 71.8, β 79.3, γ 89.9
Sn 0.185 0.808 0.748
Sn 0.278 0.193 0.537
Sn 0.393 0.619 0.316
Sn 0.695 0.386 0.697
B 0.280 0.593 0.568
B 0.833 0.402 0.449
B 0.142 0.111 0.795
B 0.596 0.707 0.909
B 0.503 0.295 0.099
B 0.929 0.883 0.215
Pb 0.922 0.196 0.267
Pb 0.382 0.002 0.010
Pb 0.057 0.374 0.917
Pb 0.972 0.626 0.090
Pb 0.808 0.815 0.479
O 0.082 0.511 0.657
O 0.731 0.483 0.357
O 0.064 0.201 0.696
O 0.306 0.988 0.799
O 0.333 0.320 0.190
O 0.109 0.999 0.214
O 0.063 0.144 0.896
O 0.502 0.687 0.818
O 0.799 0.278 0.100
O 0.422 0.285 0.002
O 0.656 0.308 0.549
O 0.128 0.401 0.448
O 0.742 0.797 0.312
O 0.947 0.854 0.112
O 0.573 0.590 0.573
O 0.217 0.689 0.466
O 0.429 0.709 0.010
O 0.896 0.723 0.903
Sn has 3 or 4 O at 2.03–2.45 Å; B has 3 O at 1.34–1.40 Å; Pb has 3 or 6 O at 2.15–2.78 Å.
Volume 15.54 Å³/atom. Energy +24.5 meV/atom.

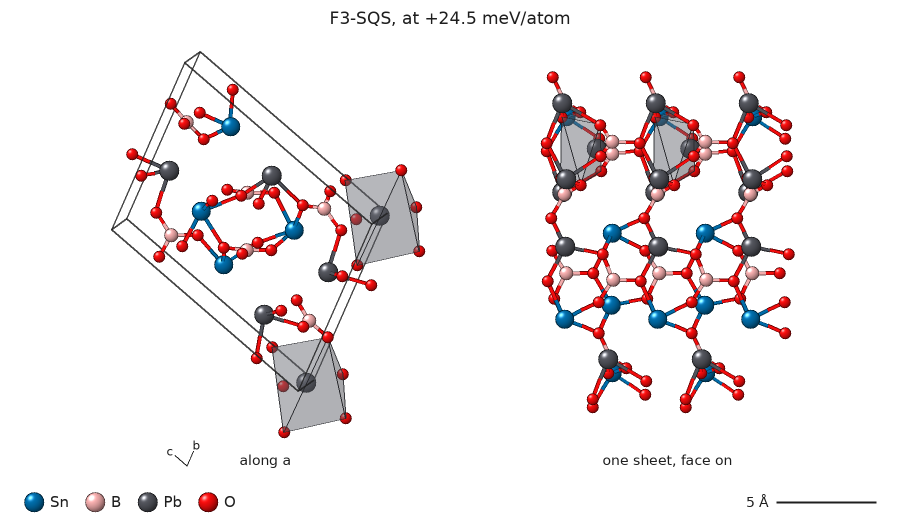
F3-SQS, at +24.5 meV/atom, seen along a (left) and as one sheet, face on (right), with its conventional cell outlined. Polyhedra are drawn round Pb where four to nine neighbours enclose it.

## Competing phases

69 phases of these elements were relaxed in the same potential. They are known or predicted structures, some with an element swapped. The lowest mixture of them with the composition Sn4B6Pb5O18, by shares of the atoms, with formation energies in eV per atom:
0.3409 of SnO2 (P42/mnm), -1.9610
0.5455 of B4PbO7 (Pmn21), -2.4902
0.1061 of Pb (Fm-3m), 0.0000
0.0076 of Sn (Fd-3m), 0.0000
The mixture's formation energy is -2.0268 and that of the lowest state of Sn4B6Pb5O18 is -1.8996 eV per atom, so the crystal lies 127.2 meV/atom above the mixture at 0 K, without zero-point energy. At 0 K in this potential, Sn4B6Pb5O18 is unstable against decomposition into SnO2, B4PbO7, Pb and Sn. A competing phase that the list lacks would raise that height.

Other phases, with the space group that each started in, its formation energy in eV per atom and its height in meV per atom above that mixture's plane:
Pb (P63/mmc) 0.005, +5
Sn3B4O9 (P21/c) -2.227, +8
Pb (P63/mmc) 0.009, +9
SnO2 (Pbcn) -1.950, +11
SnB4O7 (Pmn21) -2.479, +11
SnPb8 (I4/mmm) 0.018, +18
Sn2Pb13 (P-1) 0.021, +21
SnPb7 (Fm-3m) 0.021, +21
SnPb5 (Cmmm) 0.027, +27
SnPb4 (R-3m) 0.027, +27
Sn5O6 (P21/c) -1.571, +33
Sn2B2O5 (P1) -2.115, +35
Sn (I41/amd) 0.037, +36
SnO (P4/nmm) -1.431, +40
SnO (Cmce) -1.431, +40
B2O3 (Cmc21) -2.651, +43
Sn3O4 (P42/mbc) -1.638, +43
Sn3O4 (Pbam) -1.638, +43
SnO (Pca21) -1.421, +49
B2O3 (P3121) -2.640, +54
Sn (Pm-3n) 0.063, +63
Sn2O3 (R-3) -1.689, +76
B10Pb6O21 (P-1) -2.217, +81
Sn (I4/mmm) 0.085, +85
B2Pb2O5 (P1) -2.034, +116
SnPbO3 (R-3) -1.596, +168
SnPbO2 (P4mm) -1.281, +190
SnPb2O4 (P42/mbc) -1.485, +196
B2Pb3O6 (C2/m) -1.825, +202
SnPbO3 (Pbam) -1.563, +202
B2Pb4O7 (Aea2) -1.734, +207
B12Pb6O25 (R-3m) -2.139, +220
B10Pb4O21 (P21/c) -2.172, +257
PbO (Pbcm) -1.102, +369
PbO (P4/nmm) -1.102, +369
PbO (Pca21) -1.099, +372
PbO (Pbcm) -1.098, +373
Sn2Pb2O7 (Fd-3m) -1.402, +470
SnPbO4 (Cmmm) -1.413, +548
Pb5O6 (P21/c) -1.023, +581
Pb3O4 (P42/mbc) -1.050, +630
Pb3O4 (Pbam) -1.050, +630
Pb3O4 (Pbam) -1.021, +660
Pb2O3 (P21/c) -1.003, +762
Pb2O3 (P21/m) -0.981, +784
Pb3O5 (Cmce) -0.904, +934
PbO2 (Pbcn) -0.898, +1063
PbO2 (P42/mnm) -0.896, +1064
B6O (R-3m) -0.770, +1641
B36O5 (P-1) -0.641, +1758
B84O11 (P1) -0.605, +1790
B8O (P21/m) -0.577, +1815
B8O (Cm) -0.577, +1815
B8O (Pm) -0.577, +1815
B (R-3m) 0.000, +2323
B (Pnnm) 0.027, +2350
B (R-3m) 0.051, +2374
B (P42/nnm) 0.135, +2458
O2 (C2/m) 0.000, +2942
O2 (P41212) 0.000, +2942

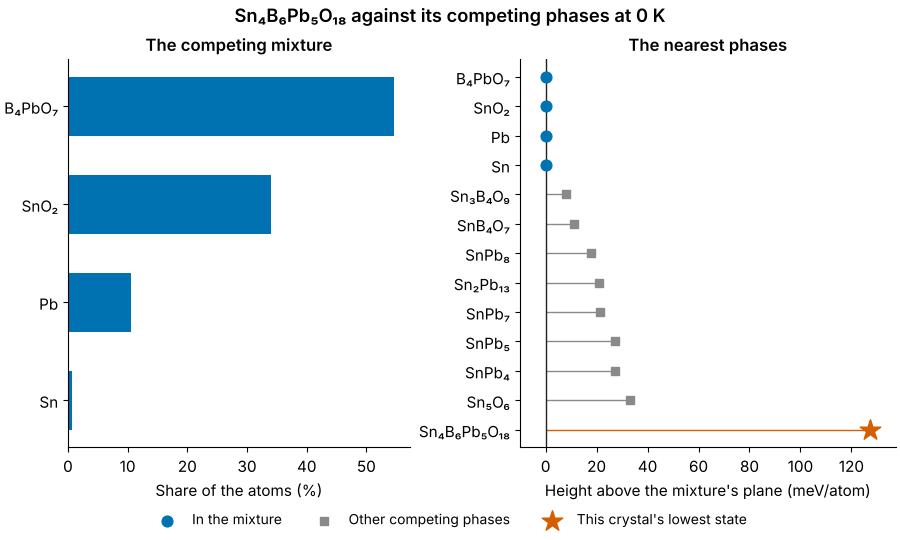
At 0 K the lowest state of Sn4B6Pb5O18 lies 127.2 meV/atom above the lowest mixture of the competing phases that were tried, which by shares of the atoms is 55% B4PbO7, 34% SnO2, 11% Pb and 0.8% Sn. On the right, the lowest form of each nearby phase is set against a plane through the mixture's energies.

## The polymorphs against temperature

A polymorph is one ordered structure, or one framework with all its orderings, and states of nearly the same structure count as one. Its free energy is its static energy, with the free energy of its own orderings if it has any, plus harmonic vibrations, which for a framework are interpolated between those of up to three orderings. The symmetry copies of a framework's lowest ordering don't count as entropy in it, though some may remain where its symmetry wasn't found. Polymorphs don't mix: at each temperature the crystal takes the one of lowest free energy. The harmonic estimate flatters floppy frameworks, above all when hot, and knows nothing of melting. Orderings are worked out for only a few frameworks at most, so any other polymorph has no entropy of mixing, and its free energy is an upper bound.

The polymorphs in order of free energy at 300 K, with the space group (at a tolerance of its own, so it can differ from the other tables') and the volume in Å³/atom of the lowest state, and the energy in meV per atom above the products: static, and then the free energy at 100, 300, 600 and 900 K:
F1, P3, 16.42: +127.2; +114.8, +102.8, +80.8, +58.2 (orderings of one framework)
F2, P1, 15.98: +128.4; +116.0, +104.3, +82.7, +60.5 (orderings of one framework)
S83, P1, 16.24: +134.0; +122.3, +111.3, +91.1, +70.5
S84, P1, 16.28: +134.0; +123.0, +112.6, +93.3, +73.6
S98, P1, 16.13: +135.2; +123.5, +112.7, +92.8, +72.6
S99, P1, 16.26: +135.2; +123.7, +113.1, +93.4, +73.3
F3, P1, 15.88: +133.5; +123.1, +113.7, +95.5, +75.9 (orderings of one framework)
S113, P1, 16.11: +137.3; +126.0, +116.0, +97.1, +77.9
S127, P1, 15.60: +139.6; +127.4, +116.4, +96.1, +75.4
S123, P1, 15.94: +139.0; +127.2, +116.7, +97.0, +76.9
S128, P1, 16.20: +139.6; +128.1, +117.6, +98.0, +78.0
S129, C2, 16.58: +140.1; +128.4, +117.8, +98.1, +78.0
S227, P-1, 14.82: +149.1; +136.8, +127.8, +110.0, +91.7
S556, P1, 16.18: +159.6; +149.9, +141.7, +126.0, +109.9 (vibrations borrowed from the most alike state)

Would Sn4B6Pb5O18 split into other compounds? At each temperature in K, its lowest polymorph, that polymorph's free energy in meV per atom above the products', so that it splits where this is positive, and the reaction:
0 (static): S1, +127.2; 4 Sn4B6Pb5O18 → 15 SnO2 + 6 B4PbO7 + 14 Pb + Sn
100: F1, +114.8; 4 Sn4B6Pb5O18 → 15 SnO2 + 6 B4PbO7 + 14 Pb + Sn
200: F1, +109.5; 4 Sn4B6Pb5O18 → 15 SnO2 + 6 B4PbO7 + 14 Pb + Sn
300: F1, +102.8; 8 Sn4B6Pb5O18 → 29 SnO2 + 11 B4PbO7 + 29 Pb + Sn3B4O9
450: F1, +92.0; 8 Sn4B6Pb5O18 → 29 SnO2 + 11 B4PbO7 + 29 Pb + Sn3B4O9
600: F1, +80.8; 8 Sn4B6Pb5O18 → 29 SnO2 + 11 B4PbO7 + Sn3B4O9 + 29 Pb
750: F1, +69.5; 8 Sn4B6Pb5O18 → 29 SnO2 + 11 B4PbO7 + Sn3B4O9 + 29 Pb
900: F1, +58.2; 8 Sn4B6Pb5O18 → 29 SnO2 + 11 B4PbO7 + Sn3B4O9 + 29 Pb

In this potential, at 100 and 200 K Sn4B6Pb5O18 is unstable, and would split into B4PbO7, Pb, Sn and SnO2; at 300, 450, 600, 750 and 900 K it is unstable, and would split into B4PbO7, Pb, Sn3B4O9 and SnO2. The products are the lowest mixture of the competing phases at each temperature, as ordered harmonic solids or ideal gases at 1 bar. There are no liquids, so a temperature at which a gas appears is rough. They form no solid solutions, which flatters a hot crystal. Nothing here says how fast it would split.

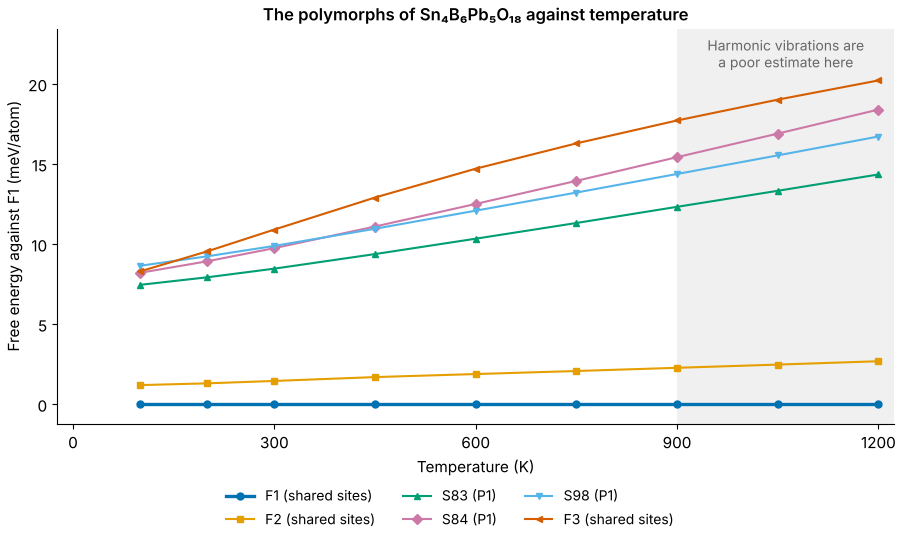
The free energies of the 6 polymorphs that come nearest to the lowest at some temperature up to 900 K, each with harmonic vibrations and any orderings of its own. The lowest is F1 from 100 to 900 K. The next is F2 at 300 K, 1.5 meV/atom higher, and F2 at 900 K, 2.3 meV/atom higher.

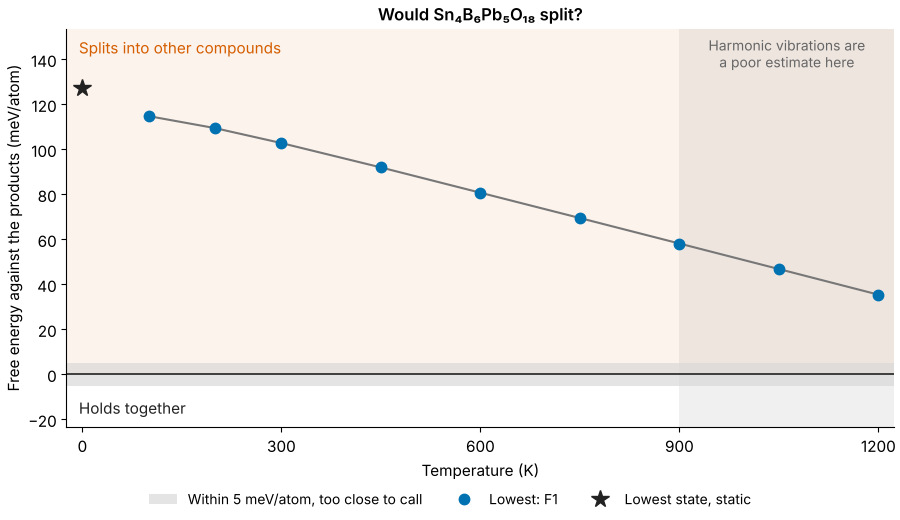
The free energy of the lowest polymorph against the lowest products at each temperature, in the learned potential with harmonic vibrations on both sides. It lies at +102.8 meV/atom at 300 K and +58.2 at 900 K. The products are B4PbO7, Pb, Sn3B4O9 and SnO2 at 300 K, and the same at 900 K. They form no solid solutions, and nothing is allowed to melt.
